# Permittivity and Born charges: Si4SnPbO12, polymorph F1

The nominal charges in Si4SnPbO12 are Si +4, Sn +4, Pb +4 and O -2.

The state of this polymorph that was run is F1-1.

## The electrons' response

A steady field polarises the electrons while the nuclei stay where they are. Density-functional perturbation theory gives that response, local fields included, here in r²SCAN in our DFT code, starting from a mesh of 5×5×2 k-points. The cell is the one that was relaxed for the vibrations, in r²SCAN+rVV10, and the axes are its Cartesian ones. The gap in this run is 2.33 eV.

It returned the following, as our script lays it out, with the sites numbered from 0 in the order O1, O2, O3, O4, O5, O6, O7, O8, O9, O10, O11, O12, Si1, Si2, Si3, Si4, Sn1, Pb1.

```
  ε∞ (high-frequency dielectric tensor):
        3.982977     0.000000    -0.000000
        0.000000     3.982977     0.000000
       -0.000000     0.000000     4.203471
  Born effective charges Z* (e; rows j = field, columns β = displacement):
    site 0:
         -2.129079     0.016777     0.369433
          0.016777    -2.109707     0.639876
          0.352301     0.610203    -2.159334
    site 1:
         -2.129079    -0.016777     0.369433
         -0.016777    -2.109707    -0.639876
          0.352301    -0.610203    -2.159334
    site 2:
         -2.100021    -0.000000    -0.738865
         -0.000000    -2.138766    -0.000000
         -0.704602    -0.000000    -2.159334
    site 3:
         -1.953077     0.000000    -0.704354
          0.000000    -2.218570    -0.000000
         -0.471428    -0.000000    -1.877310
    site 4:
         -2.152197     0.114962     0.352177
          0.114962    -2.019450     0.609989
          0.235714     0.408269    -1.877310
    site 5:
         -2.152197    -0.114962     0.352177
         -0.114962    -2.019450    -0.609989
          0.235714    -0.408269    -1.877310
    site 6:
         -2.129079     0.016777     0.369433
          0.016777    -2.109707     0.639876
          0.352301     0.610203    -2.159334
    site 7:
         -2.129079    -0.016777     0.369433
         -0.016777    -2.109707    -0.639876
          0.352301    -0.610203    -2.159334
    site 8:
         -2.100021     0.000000    -0.738865
          0.000000    -2.138766    -0.000000
         -0.704602    -0.000000    -2.159334
    site 9:
         -1.953077     0.000000    -0.704354
          0.000000    -2.218570    -0.000000
         -0.471428    -0.000000    -1.877310
    site 10:
         -2.152197     0.114962     0.352177
          0.114962    -2.019450     0.609989
          0.235714     0.408269    -1.877310
    site 11:
         -2.152197    -0.114962     0.352177
         -0.114962    -2.019450    -0.609989
          0.235714    -0.408269    -1.877310
    site 12:
          4.056857     0.327561     0.000000
         -0.327561     4.056857    -0.000000
          0.000000    -0.000000     3.659166
    site 13:
          4.056857     0.327561     0.000000
         -0.327561     4.056857    -0.000000
          0.000000    -0.000000     3.659166
    site 14:
          4.056857    -0.327561    -0.000000
          0.327561     4.056857     0.000000
         -0.000000     0.000000     3.659166
    site 15:
          4.056857    -0.327561     0.000000
          0.327561     4.056857     0.000000
          0.000000     0.000000     3.659166
    site 16:
          4.495985     0.000000     0.000000
         -0.000000     4.495985    -0.000000
          0.000000    -0.000000     5.225364
    site 17:
          4.507888    -0.000000     0.000000
         -0.000000     4.507888    -0.000000
          0.000000    -0.000000     4.357838
  Z* charge neutrality: 0.00738299 e pre-enforcement
  ε∞ is read to err by 0.001081, Z* by 0.000232 e
```

This build chooses its own k-points for the field. Its relative estimates, times the values, put the error of ε∞ at 0.00108 and that of the charges at 0.000232 e.

The principal values of the electronic permittivity ε∞ are 3.983, 3.983 and 4.203, with a mean of 4.056. Their square roots, 1.996, 1.996 and 2.050, are the refractive indices well below the gap and above the vibrations.

## Born charges

A Born charge Z*(αβ) is the dipole along α that appears for each Å that the atom moves along β, which is also the force along β in a field along α. The charges have to sum to zero over the cell. Our DFT code's raw ones missed that by 0.0074 e, which it took off itself. The printed tensors come to the following in e, for one atom of each site:

| Site | Atoms | Mean | Principal values of the symmetric part |
| --- | --- | --- | --- |
| O1 | 6 | -2.133 | -2.85 -2.14 -1.41 |
| O4 | 6 | -2.016 | -2.50 -2.22 -1.33 |
| Si1 | 4 | 3.924 | 3.66 4.06 4.06 |
| Sn1 | 1 | 4.739 | 4.50 4.50 5.23 |
| Pb1 | 1 | 4.458 | 4.36 4.51 4.51 |

The mean Born charges are -2.07 on O (nominally -2), +3.92 on Si (nominally +4), +4.74 on Sn (nominally +4) and +4.46 on Pb (nominally +4). A Born charge differs from the ion's own charge because electrons shift along the bonds as their lengths change. The nominal charges are only those assumed for the formula, and needn't be the ions' own.

## The lattice's part

In a slow field the ions move too, along the modes that were calculated for the vibrations at Γ. A mode with the mass-weighted eigenvector e has the dipole p(α) = Σ Z*(αβ) e(β)/√m, summed over the atoms, and adds 4π(e²/4πε₀) p(α) p(β)/(V ω²) to the permittivity, where e²/4πε₀ = 14.400 eV Å.

For the mode that adds most, at 621 cm⁻¹ (Eu), |p|² is 9.35162 e²/amu, summed over its partners, ω² is 1.41616 eV/Å²/amu and V is 167.99 Å³. So it adds 4π × 14.400 × 9.35162/(167.99 × 1.41616) = 7.113 to the trace, or 2.371 to the mean. All the real modes that carry a dipole follow.

| cm⁻¹ | Symmetry | Dipole p (e/√amu) | Δε xx | yy | zz | yz | xz | xy | Mean |
| --- | --- | --- | --- | --- | --- | --- | --- | --- | --- |
| 141.9 | Eu | 0.1799 -0.0597 0.0000; 0.0597 0.1799 0.0000 | 0.523 | 0.523 | 0.000 | 0.000 | 0.000 | 0.000 | 0.349 |
| 187.1 | A2u | 0.0000 0.0000 -0.7013 | 0.000 | 0.000 | 4.117 | 0.000 | 0.000 | 0.000 | 1.372 |
| 244.5 | Eu | -0.6640 -0.1163 0.0000; -0.1163 0.6640 0.0000 | 2.226 | 2.226 | 0.000 | 0.000 | 0.000 | 0.000 | 1.484 |
| 245.4 | A2u | 0.0000 0.0000 -0.5841 | 0.000 | 0.000 | 1.659 | 0.000 | 0.000 | 0.000 | 0.553 |
| 313.5 | Eu | 0.0344 -0.0627 0.0000; 0.0627 0.0344 0.0000 | 0.015 | 0.015 | 0.000 | 0.000 | 0.000 | 0.000 | 0.010 |
| 450.7 | Eu | 0.1871 -0.6051 0.0000; 0.6051 0.1871 0.0000 | 0.578 | 0.578 | 0.000 | 0.000 | 0.000 | 0.000 | 0.386 |
| 464.5 | A2u | 0.0000 0.0000 0.3442 | 0.000 | 0.000 | 0.161 | 0.000 | 0.000 | 0.000 | 0.054 |
| 488.3 | A2u | 0.0000 0.0000 0.1683 | 0.000 | 0.000 | 0.035 | 0.000 | 0.000 | 0.000 | 0.012 |
| 535.9 | Eu | 0.1198 -0.2566 0.0000; -0.2566 -0.1198 0.0000 | 0.082 | 0.082 | 0.000 | 0.000 | 0.000 | 0.000 | 0.055 |
| 605.1 | Eu | -0.1018 0.0341 0.0000; -0.0341 -0.1018 0.0000 | 0.009 | 0.009 | 0.000 | 0.000 | 0.000 | 0.000 | 0.006 |
| 620.6 | Eu | -0.9763 1.9294 0.0000; 1.9294 0.9763 0.0000 | 3.556 | 3.556 | 0.000 | 0.000 | 0.000 | 0.000 | 2.371 |
| 668.2 | Eu | -0.4952 0.4725 0.0000; -0.4725 -0.4952 0.0000 | 0.307 | 0.307 | 0.000 | 0.000 | 0.000 | 0.000 | 0.205 |
| 714.2 | A2u | 0.0000 0.0000 2.1418 | 0.000 | 0.000 | 2.634 | 0.000 | 0.000 | 0.000 | 0.878 |
| 814.5 | A2u | 0.0000 0.0000 0.0398 | 0.000 | 0.000 | 0.001 | 0.000 | 0.000 | 0.000 | 0.000 |
| 823.5 | Eu | 0.0192 0.1145 0.0000; -0.1145 0.0192 0.0000 | 0.006 | 0.006 | 0.000 | 0.000 | 0.000 | 0.000 | 0.004 |

With ε∞, the static permittivity is:

```
11.286   0.000   0.000
 0.000  11.286   0.000
 0.000   0.000  12.810
```

Its principal values are 11.29, 11.29 and 12.81, with a mean of 11.79, of which the lattice gives 66%. It is the value at fixed cell shape, harmonic and at 0 K.

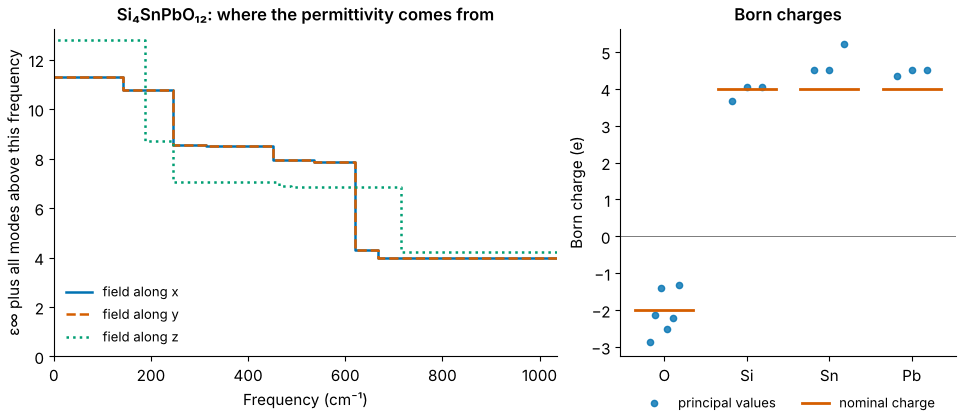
Left: the diagonal entries of the permittivity of polymorph F1 of Si4SnPbO12, as ε∞ plus what each real polar mode adds, summed from the highest mode down, so that they reach the static values at zero frequency. Right: the three principal values of the Born charge of each site, by element.

## Longitudinal modes

A long longitudinal wave of polarisation carries its own field, which stiffens it. For a wave along the unit vector q, the dynamical matrix gains 4π(e²/4πε₀) (q·p)(q·p)′/(V q·ε∞·q) between any two polar modes. The table has the polar modes' frequencies in cm⁻¹, in order, without that field and for waves along each axis. A row needn't be one mode throughout, since the field mixes them.

| No field | q along x | q along y | q along z |
| --- | --- | --- | --- |
| 141.9 | 141.9 | 141.9 | 141.9 |
| 141.9 | 144.9 | 144.9 | 141.9 |
| 187.1 | 187.1 | 187.1 | 212.8 |
| 244.5 | 244.5 | 244.5 | 244.5 |
| 244.5 | 245.4 | 245.4 | 244.5 |
| 245.4 | 271.3 | 271.3 | 286.4 |
| 313.5 | 313.5 | 313.5 | 313.5 |
| 313.5 | 313.9 | 313.9 | 313.5 |
| 450.7 | 450.7 | 450.7 | 450.7 |
| 450.7 | 461.4 | 461.4 | 450.7 |
| 464.5 | 464.5 | 464.5 | 469.2 |
| 488.3 | 488.3 | 488.3 | 489.6 |
| 535.9 | 535.9 | 535.9 | 535.9 |
| 535.9 | 537.2 | 537.2 | 535.9 |
| 605.1 | 605.1 | 605.1 | 605.1 |
| 605.1 | 605.2 | 605.2 | 605.1 |
| 620.6 | 620.6 | 620.6 | 620.6 |
| 620.6 | 663.5 | 663.5 | 620.6 |
| 668.2 | 668.2 | 668.2 | 668.2 |
| 668.2 | 714.2 | 714.2 | 668.2 |
| 714.2 | 814.5 | 814.5 | 814.5 |
| 814.5 | 822.2 | 822.2 | 823.5 |
| 823.5 | 823.5 | 823.5 | 823.5 |
| 823.5 | 905.2 | 905.2 | 927.6 |

The Lyddane–Sachs–Teller relation checks the bookkeeping: the product of the squared frequencies with the field, over that without it, has to equal ε(0)/ε∞ along q. Along x the product is 2.834, and 11.286/3.983 = 2.834. Along y the product is 2.834, and 11.286/3.983 = 2.834. Along z the product is 3.047, and 12.810/4.203 = 3.047.

Over all directions the highest polar vibration reaches 928 cm⁻¹, against 824 without the field.

## Error bars

The response was calculated again on the same structure in HSE06, from a mesh of 4×4×2, to see how much rests on the functional. That run printed:

```
  ε∞ (high-frequency dielectric tensor):
        3.817845    -0.000000     0.000000
       -0.000000     3.817845    -0.000000
        0.000000    -0.000000     3.948797
  Born effective charges Z* (e; rows j = field, columns β = displacement):
    site 0:
        -2.13513    0.01683    0.36771
         0.01683   -2.11570    0.63689
         0.34637    0.59993   -2.14157
    site 1:
        -2.13513   -0.01683    0.36771
        -0.01683   -2.11570   -0.63689
         0.34637   -0.59993   -2.14157
    site 2:
        -2.10599   -0.00000   -0.73542
        -0.00000   -2.14485   -0.00000
        -0.69274   -0.00000   -2.14157
    site 3:
        -1.99694    0.00000   -0.72100
        -0.00000   -2.22031    0.00000
        -0.50524   -0.00000   -1.91750
    site 4:
        -2.16447    0.09672    0.36050
         0.09672   -2.05278    0.62440
         0.25262    0.43755   -1.91750
    site 5:
        -2.16447   -0.09672    0.36050
        -0.09672   -2.05278   -0.62440
         0.25262   -0.43755   -1.91750
    site 6:
        -2.13513    0.01683    0.36771
         0.01683   -2.11570    0.63689
         0.34637    0.59993   -2.14157
    site 7:
        -2.13513   -0.01683    0.36771
        -0.01683   -2.11570   -0.63689
         0.34637   -0.59993   -2.14157
    site 8:
        -2.10599    0.00000   -0.73542
         0.00000   -2.14485   -0.00000
        -0.69274   -0.00000   -2.14157
    site 9:
        -1.99694    0.00000   -0.72100
        -0.00000   -2.22031    0.00000
        -0.50524   -0.00000   -1.91750
    site 10:
        -2.16447    0.09672    0.36050
         0.09672   -2.05278    0.62440
         0.25262    0.43755   -1.91750
    site 11:
        -2.16447   -0.09672    0.36050
        -0.09672   -2.05278   -0.62440
         0.25262   -0.43755   -1.91750
    site 12:
         4.07450    0.29119    0.00000
        -0.29119    4.07450    0.00000
         0.00000   -0.00000    3.65369
    site 13:
         4.07450    0.29119    0.00000
        -0.29119    4.07450    0.00000
         0.00000   -0.00000    3.65369
    site 14:
         4.07450   -0.29119   -0.00000
         0.29119    4.07450    0.00000
        -0.00000    0.00000    3.65369
    site 15:
         4.07450   -0.29119    0.00000
         0.29119    4.07450   -0.00000
         0.00000   -0.00000    3.65369
    site 16:
         4.49824    0.00000    0.00000
        -0.00000    4.49824    0.00000
         0.00000   -0.00000    5.19777
    site 17:
         4.60802    0.00000    0.00000
        -0.00000    4.60802   -0.00000
         0.00000   -0.00000    4.54192
  Z* charge neutrality: 1.835e-1 e pre-enforcement
  solved inside a basis spanned on kpoints, on 6×6×4 k-points, its susceptibility summed on 8×8×4: ε∞ is read to err by 3.8e-2, Z* by 1.0e-1 e
```

Its mean ε∞ is 3.8615, and its Born charges differ from the first run's by at most 0.185 e. Our DFT code puts this run's own error in ε∞ at 0.038.

The mean of ε∞ is 4.06 ± 0.01. Worked out again, it changes by 0.001 with ε∞ raised by the program's estimate of its error. With the field's response in HSE06 instead it is 3.86, which the error bar leaves out.

The mean static permittivity is 11.79 ± 0.04. Worked out again, it changes by 0.030 with every frequency raised by 0.14%, as the tests moved the first frozen mode, with its noise added in quadrature; by 0.001 with the Born charges raised by the program's estimate of their error; by 0.001 with ε∞ raised by the program's estimate of its error. In quadrature those give 0.030. With the field's response in HSE06 instead it is 11.72, which the error bar leaves out.

The error bars are numerical, and rounded up. They leave out the functional's own error, which is usually the larger, and all effects of temperature.

```
Our DFT code, r²SCAN, ε∞ and the Born charges: 18 atoms (P-31m at rest), 5×5×2 k-points, 500 eV, 4 s on one NVIDIA H100 GPU
Our DFT code, HSE06, ε∞ and the Born charges: 18 atoms (P-31m at rest), 4×4×2 k-points, 500 eV, 149 s on one NVIDIA H100 GPU
```

## Limits

The static value is harmonic, at 0 K and fixed cell shape, and leaves out any conduction by ions or electrons.
